# The orderings of CsAl3HgH12 on framework F3

The nominal charges in CsAl3HgH12 are Cs +1, Al +3, Hg +2 and H -1. This lists ways in which its elements can be arranged on one framework, each relaxed, atoms and cell together. These energies come from a learned interatomic potential, not from DFT, and are for static structures at zero pressure.

Framework F3 was taken from state S14. In its cell of 34 atoms, Cs and Hg share sites, which gives 6 arrangements. With the shared sites taken as alike it has space group P21/m, and 4 symmetry operations map the cell on itself. Symmetry leaves 4 distinct ones, and all were relaxed. In 1 the atoms left the framework as they relaxed.

The mean cell, in Å and degrees: a 5.771, b 7.836, c 9.823, α 103.9, β 90.1, γ 90.0
Its other atoms, in fractional coordinates:
Al 0.255 0.208 0.802
Al 0.755 0.990 0.029
Al 0.755 0.348 0.911
Al 0.755 0.711 0.809
Al 0.255 0.488 0.021
Al 0.255 0.851 0.918
H 0.255 0.439 0.837
H 0.253 0.803 0.332
H 0.255 0.165 0.629
H 0.756 0.035 0.202
H 0.555 0.217 0.810
H 0.955 0.217 0.810
H 0.755 0.487 0.799
H 0.456 0.982 0.019
H 0.256 0.521 0.193
H 0.755 0.213 0.027
H 0.055 0.982 0.019
H 0.253 0.874 0.395
H 0.755 0.941 0.844
H 0.756 0.390 0.517
H 0.755 0.677 0.636
H 0.255 0.258 0.986
H 0.054 0.720 0.818
H 0.456 0.720 0.818
H 0.255 0.986 0.802
H 0.955 0.479 0.013
H 0.555 0.479 0.012
H 0.255 0.711 0.031
H 0.756 0.760 0.993
H 0.757 0.320 0.452
The shared sites:
1 0.755 0.582 0.277
2 0.754 0.005 0.556
3 0.256 0.186 0.280
4 0.255 0.573 0.557

Each line gives the elements on the shared sites in that order, the space group before relaxing if it isn't P1, the number of arrangements that symmetry makes the same as this one, the relaxed volume in Å³/atom, and the energy in meV per atom above the lowest state of CsAl3HgH12 that the search found. 

Cs Hg Hg Cs, P21/m, ×1, 13.56, +5.7, left the framework
Hg Cs Hg Cs, Pm, ×2, 12.43, +6.6
Hg Hg Cs Cs, Pm, ×2, 12.59, +8.3
Hg Cs Cs Hg, P21/m, ×1, 13.51, +5.7

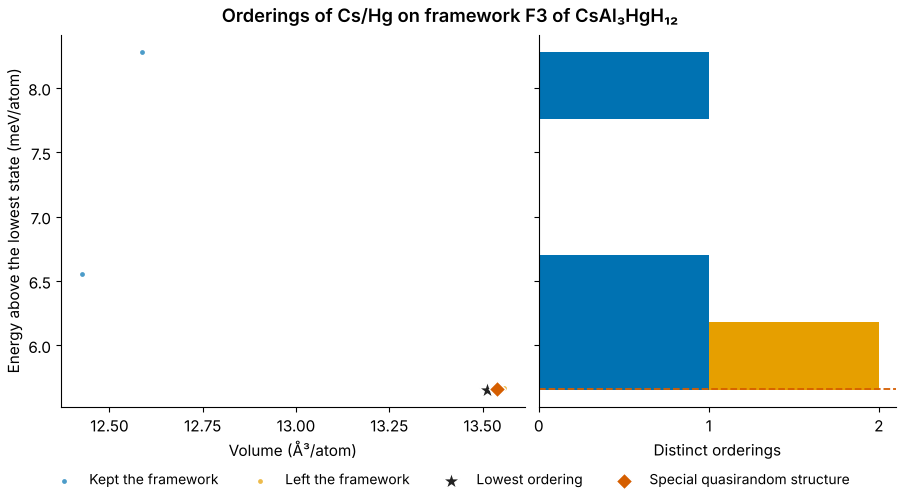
The 4 distinct orderings of Cs/Hg in the 34-atom cell of framework F3 lie from +5.7 to +8.3 meV/atom once relaxed. The special quasirandom structure lies at +5.7. The mean over all arrangements is +6.8. In 1 the atoms left the framework.
